# Photoelasticity: CsRbAgBrF2, polymorph F1

The nominal charges in CsRbAgBrF2 are Cs +1, Rb +1, Ag +1, Br -1 and F -1.

The state of this polymorph that was run is S1.

The modes are from r²SCAN+rVV10, and the response to a field from r²SCAN, in our DFT code.

A strain changes the refractive indices. The photoelastic tensor p is the slope of the inverse of ε∞ against the strain.

The relaxed cell was strained in each of the six ways, in both senses, with the atoms held at their fractional places. The stress in GPa, positive in tension, and the forces in eV/Å are from r²SCAN+rVV10 on a mesh of 6×4×3 k-points. ε∞ is from r²SCAN on a mesh of 5×3×2. Shears are engineering strains, and tensors are listed as xx, yy, zz, yz, xz and xy. Our DFT code returned:

```
strain xx +1%
stress 0.6533 0.1450 0.3280 0.0000 0.0000 0.0000
ε∞ 3.064319 2.630381 2.695490 0.000000 0.000000 0.000000
F1 0.00000 0.00621 -0.00190
F2 0.00000 -0.00621 -0.00190
F3 0.00000 0.00621 0.00190
F4 0.00000 -0.00621 0.00190
Br1 0.00000 0.00000 -0.06531
Br2 0.00000 0.00000 0.06531
Rb1 0.00000 0.00000 0.01283
Rb2 0.00000 0.00000 -0.01283
Ag1 0.00000 0.00000 -0.04890
Ag2 0.00000 0.00000 0.04890
Cs1 0.00000 0.00000 -0.00171
Cs2 0.00000 0.00000 0.00171

strain xx -1%
stress -0.7047 -0.1465 -0.3687 0.0000 0.0000 0.0000
ε∞ 3.084854 2.653737 2.723625 0.000000 0.000000 0.000000
F1 0.00000 -0.00772 0.00266
F2 0.00000 0.00772 0.00266
F3 0.00000 -0.00772 -0.00266
F4 0.00000 0.00772 -0.00266
Br1 0.00000 0.00000 0.07246
Br2 0.00000 0.00000 -0.07246
Rb1 0.00000 0.00000 -0.01560
Rb2 0.00000 0.00000 0.01560
Ag1 0.00000 0.00000 0.05553
Ag2 0.00000 0.00000 -0.05553
Cs1 0.00000 0.00000 0.00195
Cs2 0.00000 0.00000 -0.00195

strain yy +1%
stress 0.1402 0.4562 0.2036 0.0000 0.0000 0.0000
ε∞ 3.055443 2.621726 2.693512 0.000000 0.000000 0.000000
F1 0.00000 0.01825 -0.01792
F2 0.00000 -0.01825 -0.01792
F3 0.00000 0.01825 0.01792
F4 0.00000 -0.01825 0.01792
Br1 0.00000 0.00000 -0.01164
Br2 0.00000 0.00000 0.01164
Rb1 0.00000 0.00000 -0.00933
Rb2 0.00000 0.00000 0.00933
Ag1 0.00000 0.00000 0.04260
Ag2 0.00000 0.00000 -0.04260
Cs1 0.00000 0.00000 -0.00936
Cs2 0.00000 0.00000 0.00936

strain yy -1%
stress -0.1512 -0.4712 -0.2352 0.0000 0.0000 0.0000
ε∞ 3.094080 2.662614 2.725627 0.000000 0.000000 0.000000
F1 0.00000 -0.02028 0.01971
F2 0.00000 0.02028 0.01971
F3 0.00000 -0.02028 -0.01971
F4 0.00000 0.02028 -0.01971
Br1 0.00000 0.00000 0.01197
Br2 0.00000 0.00000 -0.01197
Rb1 0.00000 0.00000 0.00950
Rb2 0.00000 0.00000 -0.00950
Ag1 0.00000 0.00000 -0.04724
Ag2 0.00000 0.00000 0.04724
Cs1 0.00000 0.00000 0.00787
Cs2 0.00000 0.00000 -0.00787

strain zz +1%
stress 0.3378 0.2148 0.4786 0.0000 0.0000 0.0000
ε∞ 3.054479 2.628471 2.695809 0.000000 0.000000 0.000000
F1 0.00000 0.01455 -0.02198
F2 0.00000 -0.01455 -0.02198
F3 0.00000 0.01455 0.02198
F4 0.00000 -0.01455 0.02198
Br1 0.00000 0.00000 -0.03290
Br2 0.00000 0.00000 0.03290
Rb1 0.00000 0.00000 -0.02001
Rb2 0.00000 0.00000 0.02001
Ag1 0.00000 0.00000 0.03654
Ag2 0.00000 0.00000 -0.03654
Cs1 0.00000 0.00000 0.00530
Cs2 0.00000 0.00000 -0.00530

strain zz -1%
stress -0.3583 -0.2237 -0.5182 0.0000 0.0000 0.0000
ε∞ 3.095279 2.655580 2.723375 0.000000 0.000000 0.000000
F1 0.00000 -0.01646 0.02357
F2 0.00000 0.01646 0.02357
F3 0.00000 -0.01646 -0.02357
F4 0.00000 0.01646 -0.02357
Br1 0.00000 0.00000 0.03144
Br2 0.00000 0.00000 -0.03144
Rb1 0.00000 0.00000 0.02170
Rb2 0.00000 0.00000 -0.02170
Ag1 0.00000 0.00000 -0.04182
Ag2 0.00000 0.00000 0.04182
Cs1 0.00000 0.00000 -0.00806
Cs2 0.00000 0.00000 0.00806

strain yz +2%
stress -0.0060 -0.0171 -0.0284 0.3324 0.0000 0.0000
ε∞ 3.074592 2.641964 2.709182 -0.002944 0.000000 0.000000
F1 0.00000 -0.01654 0.02051
F2 0.00000 -0.01264 -0.01556
F3 0.00000 0.01264 0.01556
F4 0.00000 0.01654 -0.02051
Br1 0.00000 -0.02171 0.00158
Br2 0.00000 0.02171 -0.00158
Rb1 0.00000 -0.02628 0.00308
Rb2 0.00000 0.02628 -0.00308
Ag1 0.00000 0.06092 -0.00723
Ag2 0.00000 -0.06092 0.00723
Cs1 0.00000 -0.00024 -0.00028
Cs2 0.00000 0.00024 0.00028

strain yz -2%
stress -0.0060 -0.0171 -0.0284 -0.3324 0.0000 0.0000
ε∞ 3.074592 2.641964 2.709182 0.002944 0.000000 0.000000
F1 0.00000 0.01264 -0.01556
F2 0.00000 0.01654 0.02051
F3 0.00000 -0.01654 -0.02051
F4 0.00000 -0.01264 0.01556
Br1 0.00000 0.02171 0.00158
Br2 0.00000 -0.02171 -0.00158
Rb1 0.00000 0.02628 0.00308
Rb2 0.00000 -0.02628 -0.00308
Ag1 0.00000 -0.06092 -0.00723
Ag2 0.00000 0.06092 0.00723
Cs1 0.00000 0.00024 -0.00028
Cs2 0.00000 -0.00024 0.00028

strain xz +2%
stress -0.0287 0.0018 -0.0270 0.0000 0.5452 0.0000
ε∞ 3.074457 2.642061 2.709371 0.000000 0.001175 0.000000
F1 -0.00670 -0.00056 0.00077
F2 -0.00670 0.00056 0.00077
F3 0.00670 -0.00056 -0.00077
F4 0.00670 0.00056 -0.00077
Br1 -0.13297 0.00000 0.00310
Br2 0.13297 0.00000 -0.00310
Rb1 0.02615 0.00000 -0.00172
Rb2 -0.02615 0.00000 0.00172
Ag1 -0.11413 0.00000 0.00334
Ag2 0.11413 0.00000 -0.00334
Cs1 0.00052 0.00000 -0.00173
Cs2 -0.00052 0.00000 0.00173

strain xz -2%
stress -0.0287 0.0018 -0.0270 0.0000 -0.5452 0.0000
ε∞ 3.074457 2.642061 2.709371 0.000000 -0.001175 0.000000
F1 0.00670 -0.00056 0.00077
F2 0.00670 0.00056 0.00077
F3 -0.00670 -0.00056 -0.00077
F4 -0.00670 0.00056 -0.00077
Br1 0.13297 0.00000 0.00310
Br2 -0.13297 0.00000 -0.00310
Rb1 -0.02615 0.00000 -0.00172
Rb2 0.02615 0.00000 0.00172
Ag1 0.11413 0.00000 0.00334
Ag2 -0.11413 0.00000 -0.00334
Cs1 -0.00052 0.00000 -0.00173
Cs2 0.00052 0.00000 0.00173

strain xy +2%
stress -0.0117 -0.0068 -0.0101 0.0000 0.0000 0.2009
ε∞ 3.074589 2.641991 2.709364 0.000000 0.000000 0.001154
F1 0.01326 -0.00082 0.00013
F2 -0.01326 0.00082 0.00013
F3 0.01326 -0.00082 -0.00013
F4 -0.01326 0.00082 -0.00013
Br1 0.00000 0.00000 -0.00170
Br2 0.00000 0.00000 0.00170
Rb1 0.00000 0.00000 -0.00157
Rb2 0.00000 0.00000 0.00157
Ag1 0.00000 0.00000 -0.00133
Ag2 0.00000 0.00000 0.00133
Cs1 0.00000 0.00000 0.00100
Cs2 0.00000 0.00000 -0.00100

strain xy -2%
stress -0.0117 -0.0068 -0.0101 0.0000 0.0000 -0.2009
ε∞ 3.074589 2.641991 2.709363 0.000000 0.000000 -0.001154
F1 -0.01326 -0.00082 0.00013
F2 0.01326 0.00082 0.00013
F3 -0.01326 -0.00082 -0.00013
F4 0.01326 0.00082 -0.00013
Br1 0.00000 0.00000 -0.00170
Br2 0.00000 0.00000 0.00170
Rb1 0.00000 0.00000 -0.00157
Rb2 0.00000 0.00000 0.00157
Ag1 0.00000 0.00000 -0.00132
Ag2 0.00000 0.00000 0.00132
Cs1 0.00000 0.00000 0.00100
Cs2 0.00000 0.00000 -0.00100
```

For the strain xx, ε∞ xx has the slope (3.064319 − 3.084854)/0.02 = -1.0268. The slope of the inverse is −ε∞⁻¹ (slope) ε∞⁻¹. Here and for the indices, ε∞ is the unstrained one of the permittivity's run, from a mesh of 5×3×2, whose xx, yy, zz, yz, xz and xy are 3.0862, 2.6436, 2.7110, 0.0000, 0.0000, 0.0000. With the light's pairs xx, yy, zz, yz, xz and xy as rows and the strains as columns, and averaged over the symmetry, p with the atoms held is:

```
 0.108   0.203   0.214   0.000   0.000   0.000
 0.167   0.293   0.194   0.000   0.000   0.000
 0.191   0.218   0.188   0.000   0.000   0.000
 0.000   0.000   0.000   0.021   0.000   0.000
 0.000   0.000   0.000   0.000  -0.007   0.000
 0.000   0.000   0.000   0.000   0.000  -0.007
```

The strain's forces shift the atoms by the inverse of the force constants times those forces, and the Raman tensors turn the shifts into a further change of ε∞, 4π/V times their product. That adds:

```
-0.060   0.019   0.016   0.000   0.000   0.000
 0.028   0.013   0.023   0.000   0.000   0.000
 0.074   0.004   0.035   0.000   0.000   0.000
 0.000   0.000   0.000  -0.001   0.000   0.000
 0.000   0.000   0.000   0.000  -0.001   0.000
 0.000   0.000   0.000   0.000   0.000   0.003
```

So the whole tensor is:

```
 0.048   0.221   0.230   0.000   0.000   0.000
 0.195   0.305   0.217   0.000   0.000   0.000
 0.266   0.222   0.223   0.000   0.000   0.000
 0.000   0.000   0.000   0.019   0.000   0.000
 0.000   0.000   0.000   0.000  -0.008   0.000
 0.000   0.000   0.000   0.000   0.000  -0.004
```

The strain yy was repeated from a mesh of 6×4×3, which returned these values of ε∞ for its two senses:

```
3.063292 2.623145 2.694702 0.000000 0.000000 0.000000
3.102043 2.664336 2.726860 0.000000 0.000000 0.000000
```

Its largest entry is p₂₂ = 0.305. The entries with the atoms held miss the crystal's symmetry by up to 0.0000, the tests of the frequencies move the ions' part by up to 0.0002, and the Raman tensors' error by up to 0.0364. That repeat moves its column by up to 0.0022. In quadrature, and rounded up, that is ±0.037. The cutoff and the size of the strains weren't tested.

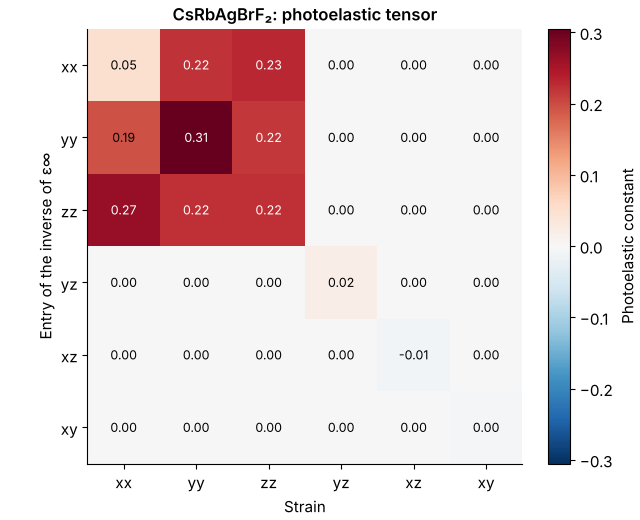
The photoelastic constants of polymorph F1 of CsRbAgBrF2, with the atoms free: the change of each entry of the inverse of ε∞ for each strain.

The same stresses and forces give the elastic constants in GPa, with the atoms free:

```
52.1  14.7  31.6   0.0   0.0   0.0
14.7  39.0  12.4   0.0   0.0   0.0
31.6  12.4  33.4   0.0   0.0   0.0
 0.0   0.0   0.0   5.9   0.0   0.0
 0.0   0.0   0.0   0.0  16.5   0.0
 0.0   0.0   0.0   0.0   0.0   9.4
```

Their inverse gives the strains for a pressure of 1 GPa as -0.0006, -1.8258, -2.3173, 0.0000, 0.0000, 0.0000%. Through p, ε∞ then changes by 0.08929, 0.07409 and 0.06782 along x, y and z, and over 2n that is 0.02541, 0.02279 and 0.02060 in the index for each GPa.

Sound bends light in proportion to n⁶p²/ρv³. The density ρ is 4952 kg/m³, and the speed v of a compression along each axis, taken as √(C/ρ) with that axis's own constant, is 3244, 2806 and 2595 m/s. With the light's polarisation as rows and the sound's direction as columns, the figures in 10⁻¹⁵ s³/kg are:

```
 0.40  13.17  17.98
 4.15  15.74  10.04
 8.32   9.00  11.44
```

That leaves out the coupling to shear waves along an axis of low symmetry.

The error bars are numerical, and rounded up. They leave out the functional's own error, which is usually the larger, and all effects of temperature.

```
Our DFT code, r²SCAN+rVV10, the stress and forces of a strained cell: 12 atoms (Pmmn at rest), 6×4×3 k-points, 500 eV, 9 s (median of 3 runs) on 16 CPU threads (Intel(R) Xeon(R) Processor)
Our DFT code, r²SCAN, ε∞ of a strained cell: 12 atoms (Pmmn at rest), 5×3×2 k-points, 500 eV, 54 s (median of 4 runs) on 16 CPU threads (Intel(R) Xeon(R) Processor)
Our DFT code, r²SCAN+rVV10, the stress and forces of a strained cell: 12 atoms (Pmmn at rest), 6×4×3 k-points, 500 eV, 36 s (median of 9 runs) on 16 CPU threads (Intel(R) Xeon(R) Processor @ 2.60GHz)
Our DFT code, r²SCAN, ε∞ of a strained cell: 12 atoms (Pmmn at rest), 5×3×2 k-points, 500 eV, 79 s (median of 6 runs) on 16 CPU threads (Intel(R) Xeon(R) Processor @ 2.30GHz)
Our DFT code, r²SCAN, ε∞ of a strained cell: 12 atoms (Pmmn at rest), 5×3×2 k-points, 500 eV, 117 s (median of 2 runs) on 16 CPU threads (Intel(R) Xeon(R) Processor @ 2.50GHz)
Our DFT code, r²SCAN, ε∞ of a strained cell, from a finer mesh: 12 atoms (Pmmn at rest), 6×4×3 k-points, 500 eV, 94 s (median of 2 runs) on 16 CPU threads (Intel(R) Xeon(R) Processor @ 2.30GHz)
```
